# The search for the structures of PoGeO3

The nominal charges in PoGeO3 are Po +2, Ge +4 and O -2. A search relaxed 13335 starts, in cells of up to 60 atoms, and found 1157 distinct states, numbered from the lowest. These energies come from the open learned potential PET-MAD (pet-mad-s v1.6.0), an open potential that learned r²SCAN, not from DFT, and are for static structures at zero pressure. They are in meV per atom above the lowest state. A structure is given by its space group, its conventional cell in Å and degrees, and one atom of each site, with its Wyckoff position and fractional coordinates. Wave vectors and meshes refer to the primitive cell that was calculated, which isn't always the one printed. An atom's neighbours are those within 1.2 times the distance of its nearest, with each distance scaled by the two atoms' covalent radii, and any within the sum of those radii.

## The course of the search

Of the states, 1 lies within 5 meV/atom of the lowest, 5 within 10, 59 within 25, 349 within 50 and 749 within 100. After the first search, 3 more lineages each began from starts of their own, and then all were merged. Before the merger the first search ended at 0.0 meV/atom, and the others at +9.1, +5.2 and +24.2. Of the single starts from known types or random cells, 1 relaxed straight to the lowest state, or were merged with one that did; a search can also get there by changing other states. Within 50 meV/atom of it, starts reached 349 states, 174 of them only once and 38 twice. By the Chao1 estimate about 386 more in that range were missed.

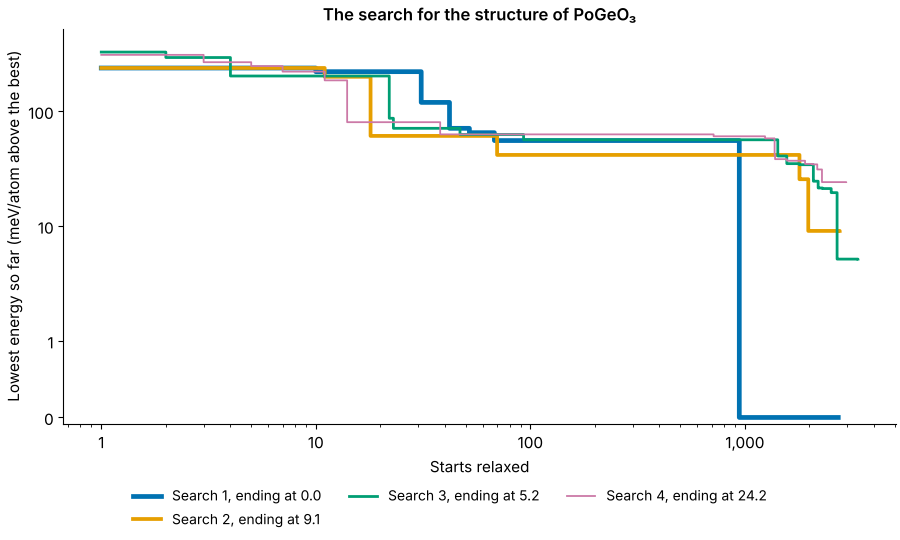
The lowest energy against the number of starts in 4 independent searches, which ended at 0.0, 9.1, 5.2 and 24.2 meV/atom above the lowest state. They were then merged, and 1,320 more starts, not shown, found nothing lower. The energy axis is linear up to 1 meV/atom and logarithmic above.

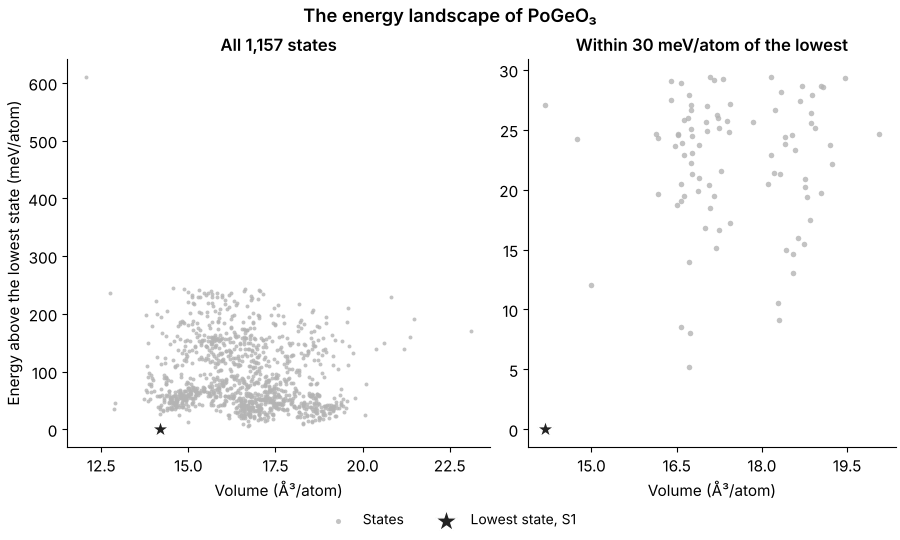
The energy and volume of the 1,157 states that the search relaxed fully, of which 92 lie within 30 meV/atom of the lowest. The lowest, S1, has space group Cc and 14.18 Å³/atom. Only the lower starts were followed to the end, so high states are under-counted.

## The low-lying structures

S1, with 20 atoms in the cell that was calculated:
Cc; a 6.892, b 17.204, c 4.917, α 90.0, β 103.4, γ 90.0
Po 4a 0.029 0.724 0.798
Po 4a 0.998 0.607 0.250
Ge 4a 0.997 0.957 0.744
Ge 4a 0.496 0.629 0.745
O 4a 0.640 0.542 0.621
O 4a 0.841 0.882 0.870
O 4a 0.834 0.796 0.337
O 4a 0.162 0.798 0.152
O 4a 0.152 0.881 0.617
O 4a 0.352 0.542 0.867
Po has 2 or 3 O at 2.10–2.50 Å; Ge has 6 O at 1.82–1.97 Å.
Volume 14.18 Å³/atom. Energy 0.0 meV/atom.
By those neighbours, the Po polyhedra share corners with one another and form isolated groups and chains; the Ge polyhedra share edges with one another and form chains. All the bonds between cations and anions together form a three-dimensional network.

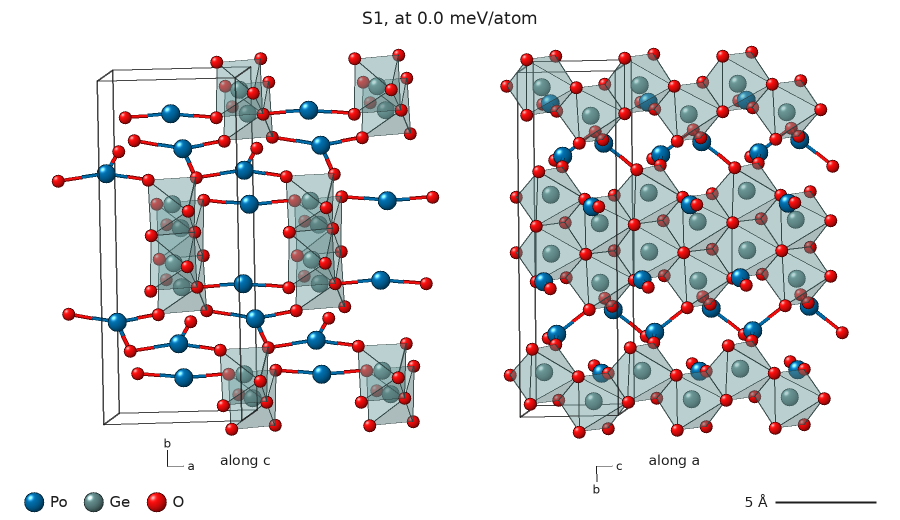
S1, at 0.0 meV/atom, seen along c (left) and along a (right), with its conventional cell outlined. Polyhedra are drawn round Ge.

S2, with 30 atoms in the cell that was calculated:
P1; a 4.887, b 9.014, c 11.620, α 82.1, β 85.1, γ 82.4
Po 0.738 0.727 0.395
Po 0.295 0.632 0.264
Po 0.736 0.442 0.674
Po 0.825 0.528 0.987
Po 0.270 0.336 0.398
Po 0.826 0.243 0.267
Ge 0.173 0.718 0.719
Ge 0.686 0.953 0.092
Ge 0.238 0.819 0.965
Ge 0.323 0.150 0.697
Ge 0.388 0.251 0.944
Ge 0.876 0.016 0.571
O 0.581 0.830 0.000
O 0.017 0.827 0.599
O 0.939 0.067 0.425
O 0.210 0.848 0.814
O 0.041 0.949 0.046
O 0.977 0.578 0.783
O 0.188 0.631 0.015
O 0.624 0.901 0.237
O 0.489 0.644 0.655
O 0.586 0.390 0.880
O 0.374 0.338 0.647
O 0.830 0.501 0.496
O 0.352 0.121 0.848
O 0.072 0.325 0.008
O 0.981 0.140 0.662
O 0.543 0.142 0.064
O 0.729 0.468 0.166
O 0.521 0.020 0.617
Po has 2 to 5 O at 2.05–3.06 Å (uncounted ones from 2.84); Ge has 4 O at 1.71–1.79 Å.
Volume 16.71 Å³/atom. Energy +5.2 meV/atom.
By those neighbours, the Po polyhedra share corners and edges with one another and form sheets; the Ge polyhedra share corners with one another and form chains. All the bonds between cations and anions together form a three-dimensional network.

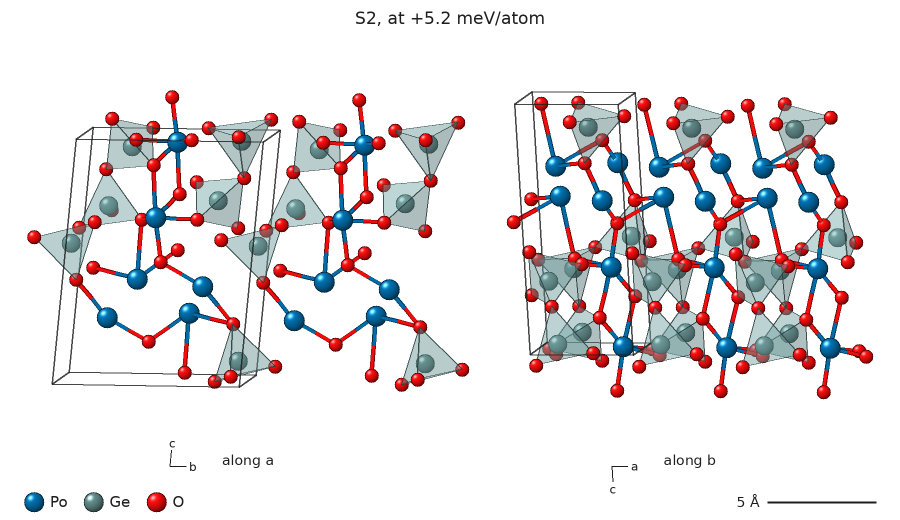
S2, at +5.2 meV/atom, seen along a (left) and along b (right), with its conventional cell outlined. Polyhedra are drawn round Ge.

S3, with 60 atoms in the cell that was calculated:
P1; a 4.871, b 11.587, c 18.141, α 96.3, β 97.5, γ 94.7
Po 0.097 0.599 0.368
Po 0.606 0.730 0.319
Po 0.939 0.325 0.221
Po 0.071 0.007 0.262
Po 0.425 0.599 0.171
Po 0.931 0.729 0.122
Po 0.603 0.608 0.867
Po 0.113 0.738 0.817
Po 0.462 0.327 0.726
Po 0.581 0.010 0.761
Po 0.954 0.597 0.672
Po 0.455 0.726 0.620
Ge 0.504 0.278 0.357
Ge 0.148 0.907 0.475
Ge 0.632 0.032 0.406
Ge 0.381 0.303 0.076
Ge 0.498 0.056 0.125
Ge 0.866 0.430 0.008
Ge 0.022 0.282 0.861
Ge 0.649 0.909 0.976
Ge 0.136 0.034 0.908
Ge 0.004 0.309 0.579
Ge 0.008 0.059 0.624
Ge 0.490 0.433 0.508
O 0.983 0.999 0.412
O 0.379 0.392 0.412
O 0.946 0.577 0.031
O 0.620 0.183 0.421
O 0.502 0.950 0.471
O 0.238 0.214 0.288
O 0.489 0.983 0.313
O 0.052 0.762 0.450
O 0.779 0.347 0.320
O 0.762 0.120 0.195
O 0.524 0.354 0.169
O 0.076 0.501 0.255
O 0.391 0.152 0.062
O 0.220 0.988 0.161
O 0.033 0.340 0.071
O 0.609 0.939 0.071
O 0.950 0.829 0.235
O 0.513 0.383 0.010
O 0.487 0.002 0.914
O 0.919 0.402 0.914
O 0.433 0.576 0.525
O 0.112 0.184 0.925
O 0.004 0.949 0.971
O 0.758 0.219 0.791
O 0.000 0.987 0.814
O 0.552 0.764 0.952
O 0.309 0.343 0.825
O 0.279 0.121 0.693
O 0.027 0.353 0.676
O 0.590 0.505 0.756
O 0.892 0.160 0.563
O 0.734 0.992 0.661
O 0.847 0.408 0.525
O 0.106 0.940 0.569
O 0.468 0.831 0.733
O 0.356 0.331 0.564
Po has 2 to 5 O at 2.04–3.22 Å (uncounted ones from 2.46); Ge has 4 O at 1.71–1.80 Å.
Volume 16.74 Å³/atom. Energy +8.0 meV/atom.
By those neighbours, the Po polyhedra share corners and edges with one another and form chains and sheets; the Ge polyhedra share corners with one another and form chains. All the bonds between cations and anions together form a three-dimensional network.

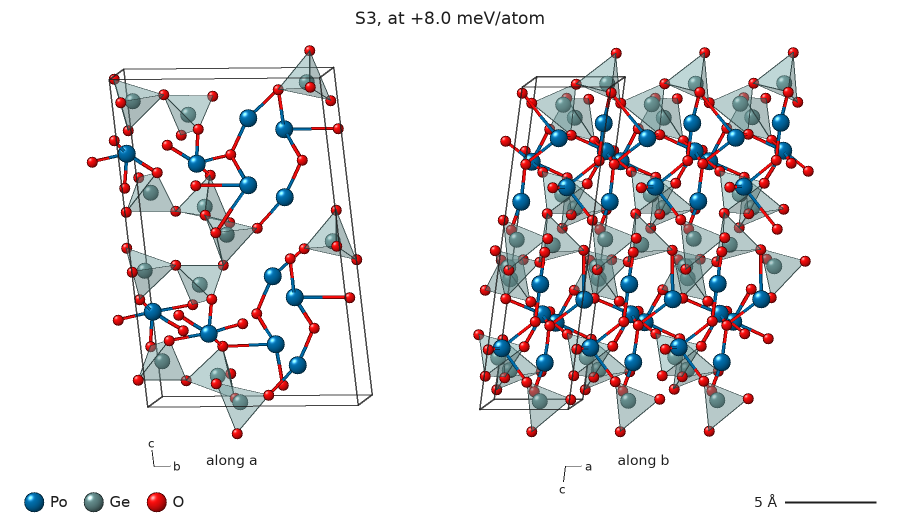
S3, at +8.0 meV/atom, seen along a (left) and along b (right), with its conventional cell outlined. Polyhedra are drawn round Ge.

S4, with 30 atoms in the cell that was calculated:
P1; a 4.719, b 9.341, c 11.503, α 84.8, β 86.3, γ 80.4
Po 0.736 0.729 0.388
Po 0.283 0.609 0.256
Po 0.724 0.470 0.667
Po 0.860 0.500 0.995
Po 0.289 0.335 0.398
Po 0.851 0.222 0.266
Ge 0.138 0.740 0.714
Ge 0.657 0.932 0.100
Ge 0.228 0.793 0.968
Ge 0.308 0.182 0.700
Ge 0.475 0.231 0.955
Ge 0.867 0.043 0.572
O 0.308 0.914 0.063
O 0.967 0.857 0.604
O 0.980 0.082 0.430
O 0.232 0.849 0.818
O 0.861 0.793 0.017
O 0.923 0.615 0.775
O 0.386 0.612 0.991
O 0.703 0.916 0.247
O 0.436 0.657 0.633
O 0.687 0.361 0.893
O 0.318 0.367 0.663
O 0.823 0.507 0.491
O 0.395 0.129 0.844
O 0.179 0.310 0.036
O 0.950 0.161 0.674
O 0.702 0.109 0.047
O 0.723 0.438 0.163
O 0.490 0.071 0.595
Po has 2 or 4 O at 2.05–3.25 Å (uncounted ones from 2.68); Ge has 4 O at 1.71–1.79 Å.
Volume 16.58 Å³/atom. Energy +8.6 meV/atom.
By those neighbours, the Po polyhedra share corners and edges with one another and form chains; the Ge polyhedra share corners with one another and form chains. All the bonds between cations and anions together form a three-dimensional network.

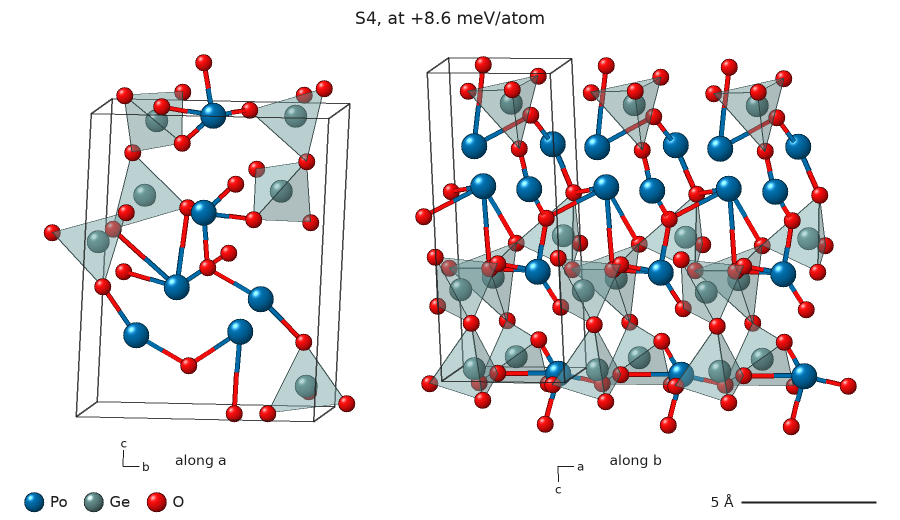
S4, at +8.6 meV/atom, seen along a (left) and along b (right), with its conventional cell outlined. Polyhedra are drawn round Ge.

S5, with 60 atoms in the cell that was calculated:
P1; a 4.514, b 11.020, c 22.711, α 103.6, β 90.2, γ 90.0
Po 0.403 0.366 0.729
Po 0.905 0.300 0.105
Po 0.097 0.771 0.942
Po 0.596 0.552 0.225
Po 0.404 0.032 0.063
Po 0.904 0.967 0.438
Po 0.098 0.438 0.276
Po 0.594 0.220 0.558
Po 0.403 0.699 0.396
Po 0.905 0.635 0.772
Po 0.096 0.106 0.609
Po 0.595 0.886 0.892
Ge 0.985 0.377 0.965
Ge 0.241 0.576 0.073
Ge 0.485 0.300 0.872
Ge 0.742 0.762 0.099
Ge 0.985 0.043 0.298
Ge 0.241 0.243 0.407
Ge 0.485 0.966 0.206
Ge 0.742 0.429 0.433
Ge 0.985 0.711 0.631
Ge 0.241 0.910 0.740
Ge 0.486 0.633 0.539
Ge 0.741 0.097 0.766
O 0.647 0.854 0.050
O 0.167 0.517 0.996
O 0.146 0.481 0.121
O 0.309 0.362 0.818
O 0.669 0.826 0.176
O 0.731 0.412 0.913
O 0.232 0.265 0.924
O 0.125 0.733 0.095
O 0.806 0.313 0.018
O 0.625 0.605 0.079
O 0.332 0.233 0.092
O 0.832 0.434 0.740
O 0.647 0.521 0.384
O 0.167 0.183 0.329
O 0.145 0.148 0.454
O 0.309 0.028 0.151
O 0.669 0.493 0.509
O 0.731 0.079 0.246
O 0.232 0.932 0.258
O 0.125 0.400 0.428
O 0.805 0.980 0.352
O 0.624 0.272 0.412
O 0.332 0.901 0.425
O 0.832 0.099 0.074
O 0.647 0.188 0.717
O 0.167 0.851 0.662
O 0.145 0.815 0.787
O 0.309 0.695 0.484
O 0.669 0.160 0.843
O 0.732 0.746 0.579
O 0.232 0.599 0.591
O 0.125 0.067 0.762
O 0.805 0.647 0.685
O 0.624 0.939 0.745
O 0.333 0.568 0.758
O 0.832 0.767 0.407
Po has 4 or 5 O at 2.06–3.67 Å (uncounted ones from 2.68); Ge has 4 O at 1.72–1.77 Å.
Volume 18.30 Å³/atom. Energy +9.1 meV/atom.
By those neighbours, the Po polyhedra share corners with one another and form sheets; the Ge polyhedra share corners with one another and form sheets. All the bonds between cations and anions together form a three-dimensional network.

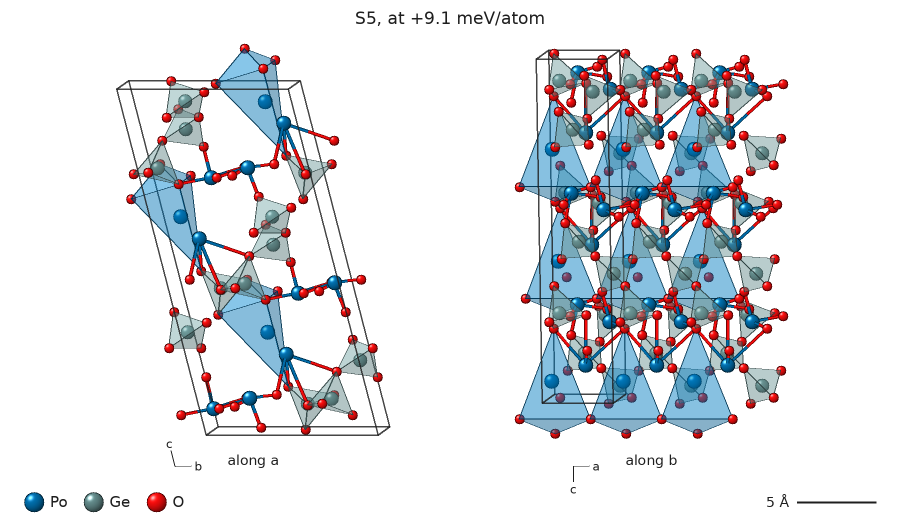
S5, at +9.1 meV/atom, seen along a (left) and along b (right), with its conventional cell outlined. Polyhedra are drawn round Po and Ge where four to nine neighbours enclose it.

S6, with 20 atoms in the cell that was calculated:
P1; a 4.510, b 9.171, c 9.219, α 73.5, β 89.8, γ 89.8
Po 0.599 0.093 0.098
Po 0.099 0.907 0.410
Po 0.913 0.113 0.698
Po 0.414 0.897 0.784
Ge 0.017 0.552 0.341
Ge 0.758 0.567 0.649
Ge 0.517 0.445 0.171
Ge 0.258 0.433 0.863
O 0.353 0.244 0.908
O 0.834 0.473 0.512
O 0.852 0.756 0.603
O 0.696 0.274 0.180
O 0.332 0.526 0.001
O 0.271 0.413 0.325
O 0.770 0.583 0.188
O 0.874 0.454 0.829
O 0.194 0.723 0.330
O 0.374 0.547 0.683
O 0.672 0.950 0.329
O 0.172 0.048 0.178
Po has 4 or 5 O at 2.06–3.68 Å (uncounted ones from 2.69); Ge has 4 O at 1.72–1.77 Å.
Volume 18.28 Å³/atom. Energy +10.6 meV/atom.
By those neighbours, the Po polyhedra share corners and edges with one another and form sheets; the Ge polyhedra share corners with one another and form sheets. All the bonds between cations and anions together form a three-dimensional network.

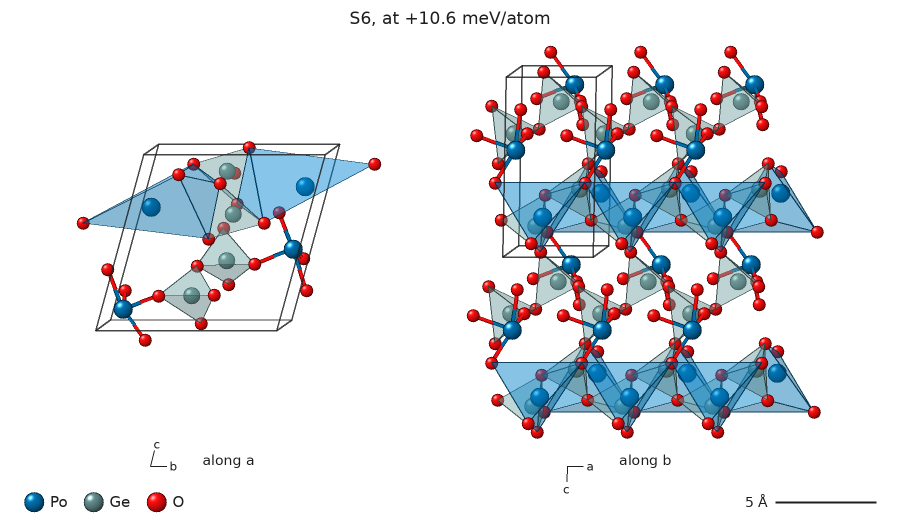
S6, at +10.6 meV/atom, seen along a (left) and along b (right), with its conventional cell outlined. Polyhedra are drawn round Po and Ge where four to nine neighbours enclose it.

S7, with 20 atoms in the cell that was calculated:
P1; a 4.932, b 6.899, c 9.761, α 109.6, β 92.1, γ 104.7
Po 0.897 0.698 0.434
Po 0.288 0.592 0.208
Po 0.715 0.408 0.793
Po 0.103 0.299 0.566
Ge 0.733 0.965 0.918
Ge 0.799 0.104 0.240
Ge 0.200 0.897 0.759
Ge 0.266 0.035 0.081
O 0.882 0.887 0.073
O 0.351 0.816 0.912
O 0.580 0.061 0.785
O 0.080 0.000 0.624
O 0.176 0.257 0.226
O 0.795 0.338 0.403
O 0.205 0.663 0.596
O 0.824 0.743 0.774
O 0.920 0.001 0.376
O 0.419 0.939 0.215
O 0.649 0.184 0.088
O 0.118 0.113 0.927
Po has 2 or 4 O at 2.20–2.34 Å; Ge has 6 O at 1.84–1.98 Å.
Volume 14.99 Å³/atom. Energy +12.0 meV/atom.
By those neighbours, the Po polyhedra share edges with one another and form isolated groups and chains; the Ge polyhedra share edges with one another and form chains. All the bonds between cations and anions together form a three-dimensional network.

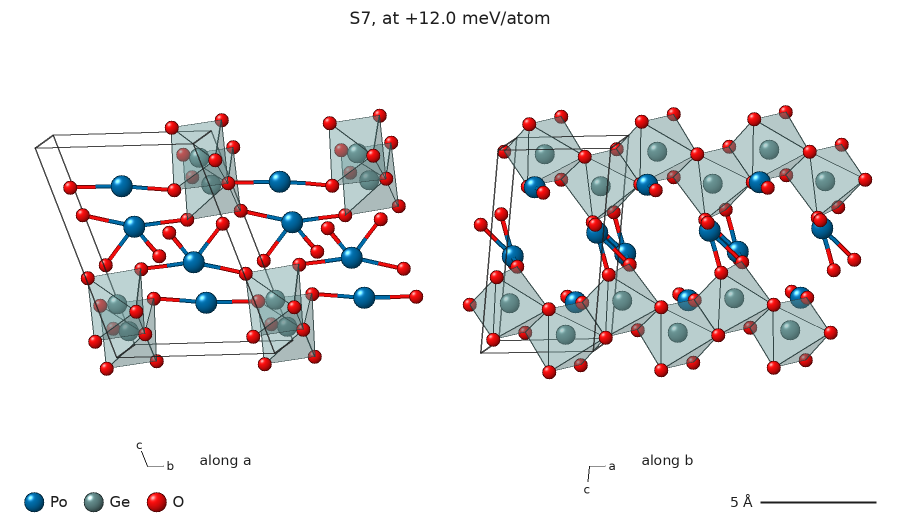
S7, at +12.0 meV/atom, seen along a (left) and along b (right), with its conventional cell outlined. Polyhedra are drawn round Ge.

S8, with 60 atoms in the cell that was calculated:
P1; a 4.526, b 11.142, c 22.576, α 77.9, β 90.0, γ 90.0
Po 0.603 0.665 0.725
Po 0.100 0.672 0.113
Po 0.954 0.165 0.961
Po 0.417 0.424 0.231
Po 0.598 0.934 0.073
Po 0.090 0.044 0.442
Po 0.917 0.547 0.279
Po 0.423 0.805 0.560
Po 0.590 0.306 0.399
Po 0.100 0.408 0.769
Po 0.922 0.916 0.614
Po 0.457 0.166 0.878
Ge 0.010 0.618 0.966
Ge 0.779 0.408 0.069
Ge 0.508 0.712 0.875
Ge 0.279 0.223 0.097
Ge 0.009 0.962 0.301
Ge 0.766 0.766 0.409
Ge 0.512 0.032 0.209
Ge 0.266 0.581 0.435
Ge 0.005 0.308 0.634
Ge 0.941 0.114 0.747
Ge 0.503 0.381 0.541
Ge 0.441 0.929 0.773
O 0.371 0.119 0.053
O 0.847 0.475 0.993
O 0.870 0.497 0.121
O 0.689 0.662 0.816
O 0.345 0.170 0.175
O 0.252 0.600 0.908
O 0.753 0.730 0.932
O 0.898 0.254 0.089
O 0.193 0.673 0.023
O 0.397 0.376 0.073
O 0.670 0.739 0.104
O 0.669 0.465 0.754
O 0.360 0.486 0.386
O 0.832 0.824 0.332
O 0.864 0.862 0.457
O 0.697 0.959 0.158
O 0.331 0.520 0.512
O 0.260 0.926 0.249
O 0.763 0.071 0.261
O 0.884 0.612 0.429
O 0.189 0.028 0.355
O 0.384 0.735 0.415
O 0.662 0.108 0.428
O 0.168 0.873 0.086
O 0.374 0.841 0.720
O 0.847 0.169 0.671
O 0.878 0.222 0.791
O 0.684 0.316 0.488
O 0.345 0.855 0.847
O 0.252 0.272 0.580
O 0.750 0.414 0.595
O 0.823 0.962 0.773
O 0.197 0.375 0.686
O 0.324 0.082 0.752
O 0.170 0.601 0.733
O 0.162 0.241 0.411
Po has 2 to 5 O at 2.04–3.73 Å (uncounted ones from 2.66); Ge has 4 O at 1.73–1.77 Å.
Volume 18.55 Å³/atom. Energy +13.1 meV/atom.
By those neighbours, the Po polyhedra share corners and edges with one another and form chains; the Ge polyhedra share corners with one another and form sheets. All the bonds between cations and anions together form a three-dimensional network.

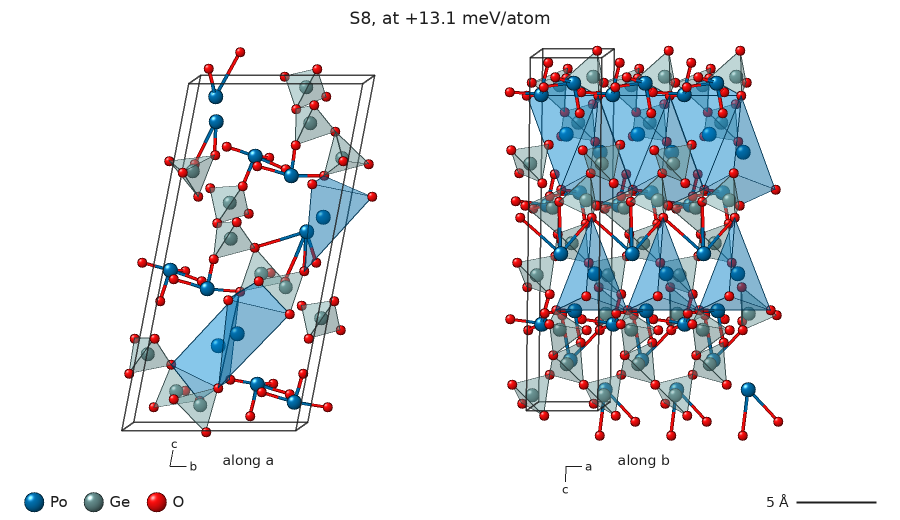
S8, at +13.1 meV/atom, seen along a (left) and along b (right), with its conventional cell outlined. Polyhedra are drawn round Po and Ge where four to nine neighbours enclose it.

S9, with 60 atoms in the cell that was calculated:
P1; a 4.777, b 11.473, c 18.441, α 94.6, β 94.2, γ 93.2
Po 0.046 0.584 0.377
Po 0.553 0.715 0.321
Po 0.938 0.315 0.234
Po 0.020 0.987 0.259
Po 0.430 0.579 0.180
Po 0.922 0.711 0.122
Po 0.662 0.638 0.864
Po 0.147 0.765 0.800
Po 0.498 0.354 0.732
Po 0.608 0.022 0.740
Po 0.037 0.607 0.667
Po 0.515 0.730 0.602
Ge 0.447 0.270 0.367
Ge 0.070 0.885 0.471
Ge 0.565 0.012 0.401
Ge 0.438 0.291 0.090
Ge 0.481 0.034 0.123
Ge 0.943 0.421 0.020
Ge 0.020 0.302 0.862
Ge 0.633 0.915 0.975
Ge 0.081 0.039 0.904
Ge 0.973 0.313 0.583
Ge 0.106 0.058 0.612
Ge 0.468 0.436 0.510
O 0.924 0.978 0.408
O 0.305 0.376 0.426
O 0.901 0.568 0.033
O 0.536 0.160 0.424
O 0.431 0.918 0.463
O 0.181 0.211 0.301
O 0.457 0.972 0.310
O 0.968 0.740 0.455
O 0.721 0.343 0.330
O 0.749 0.092 0.187
O 0.369 0.321 0.180
O 0.076 0.484 0.266
O 0.380 0.141 0.064
O 0.208 0.963 0.164
O 0.299 0.387 0.029
O 0.549 0.911 0.066
O 0.915 0.811 0.236
O 0.802 0.334 0.086
O 0.359 0.945 0.911
O 0.834 0.372 0.929
O 0.439 0.585 0.510
O 0.200 0.182 0.891
O 0.887 0.033 0.980
O 0.740 0.247 0.797
O 0.888 0.965 0.829
O 0.747 0.779 0.950
O 0.259 0.397 0.825
O 0.467 0.080 0.634
O 0.895 0.345 0.672
O 0.648 0.521 0.754
O 0.974 0.163 0.556
O 0.997 0.050 0.701
O 0.817 0.395 0.517
O 0.006 0.923 0.563
O 0.550 0.848 0.708
O 0.329 0.372 0.586
Po has 2 to 4 O at 2.01–3.05 Å (uncounted ones from 2.68); Ge has 4 O at 1.71–1.79 Å.
Volume 16.71 Å³/atom. Energy +14.0 meV/atom.
By those neighbours, the Po polyhedra share corners and edges with one another and form isolated groups and chains; the Ge polyhedra share corners with one another and form chains. All the bonds between cations and anions together form a three-dimensional network.

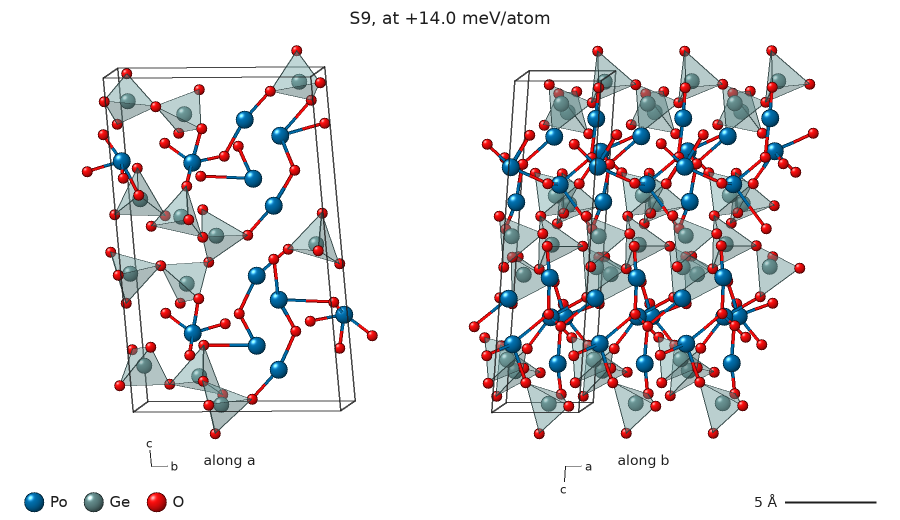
S9, at +14.0 meV/atom, seen along a (left) and along b (right), with its conventional cell outlined. Polyhedra are drawn round Ge.

S10, with 60 atoms in the cell that was calculated:
P1; a 4.518, b 11.148, c 22.598, α 77.9, β 90.0, γ 89.9
Po 0.608 0.665 0.726
Po 0.110 0.670 0.113
Po 0.952 0.166 0.961
Po 0.421 0.414 0.233
Po 0.609 0.932 0.074
Po 0.097 0.039 0.442
Po 0.922 0.541 0.278
Po 0.425 0.793 0.563
Po 0.598 0.304 0.400
Po 0.105 0.408 0.769
Po 0.925 0.913 0.612
Po 0.453 0.167 0.878
Ge 0.019 0.620 0.966
Ge 0.788 0.408 0.068
Ge 0.518 0.714 0.875
Ge 0.290 0.223 0.096
Ge 0.019 0.963 0.300
Ge 0.772 0.765 0.407
Ge 0.523 0.034 0.208
Ge 0.272 0.581 0.433
Ge 0.010 0.310 0.633
Ge 0.947 0.114 0.746
Ge 0.509 0.384 0.541
Ge 0.448 0.930 0.772
O 0.381 0.118 0.052
O 0.857 0.477 0.992
O 0.877 0.497 0.119
O 0.700 0.665 0.816
O 0.355 0.172 0.174
O 0.263 0.602 0.908
O 0.763 0.732 0.932
O 0.907 0.254 0.088
O 0.203 0.674 0.023
O 0.406 0.376 0.072
O 0.681 0.737 0.106
O 0.174 0.601 0.734
O 0.366 0.483 0.386
O 0.839 0.825 0.330
O 0.867 0.861 0.455
O 0.711 0.961 0.158
O 0.337 0.523 0.510
O 0.271 0.928 0.248
O 0.774 0.073 0.260
O 0.889 0.611 0.427
O 0.199 0.028 0.354
O 0.390 0.735 0.412
O 0.671 0.105 0.431
O 0.179 0.871 0.087
O 0.378 0.840 0.720
O 0.853 0.170 0.670
O 0.882 0.221 0.791
O 0.695 0.318 0.488
O 0.354 0.857 0.847
O 0.258 0.275 0.580
O 0.755 0.416 0.595
O 0.831 0.963 0.772
O 0.203 0.376 0.685
O 0.331 0.083 0.751
O 0.673 0.464 0.756
O 0.171 0.238 0.413
Po has 3 to 5 O at 2.04–3.76 Å (uncounted ones from 2.64); Ge has 4 O at 1.73–1.77 Å.
Volume 18.55 Å³/atom. Energy +14.6 meV/atom.
By those neighbours, the Po polyhedra share corners and edges with one another and form chains; the Ge polyhedra share corners with one another and form sheets. All the bonds between cations and anions together form a three-dimensional network.

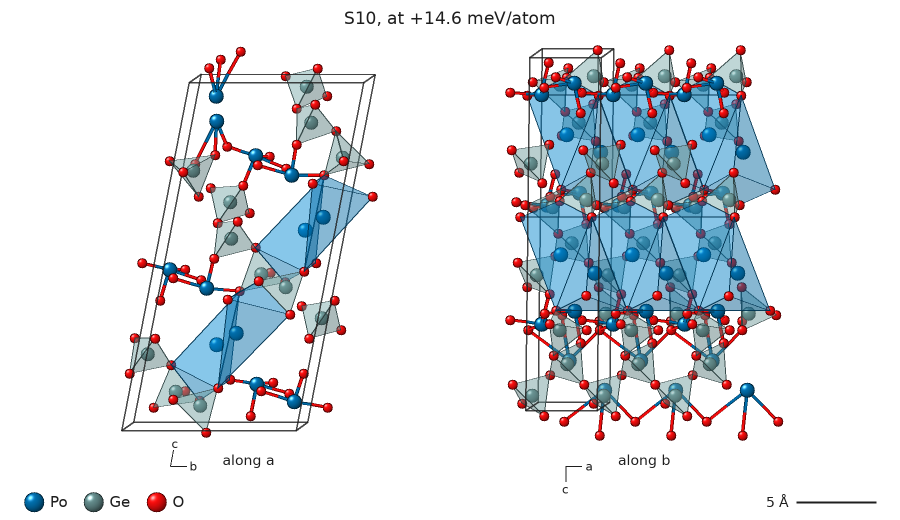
S10, at +14.6 meV/atom, seen along a (left) and along b (right), with its conventional cell outlined. Polyhedra are drawn round Po and Ge where four to nine neighbours enclose it.

S11, with 60 atoms in the cell that was calculated:
P1; a 4.510, b 11.115, c 22.646, α 103.1, β 90.1, γ 90.0
Po 0.427 0.371 0.728
Po 0.926 0.305 0.105
Po 0.112 0.773 0.942
Po 0.619 0.552 0.226
Po 0.426 0.037 0.063
Po 0.924 0.965 0.438
Po 0.121 0.426 0.271
Po 0.612 0.217 0.558
Po 0.425 0.697 0.397
Po 0.927 0.632 0.774
Po 0.111 0.114 0.614
Po 0.610 0.880 0.887
Ge 0.015 0.382 0.964
Ge 0.260 0.580 0.073
Ge 0.517 0.303 0.872
Ge 0.759 0.766 0.099
Ge 0.003 0.043 0.298
Ge 0.258 0.240 0.406
Ge 0.503 0.966 0.206
Ge 0.759 0.426 0.432
Ge 0.014 0.706 0.631
Ge 0.093 0.910 0.741
Ge 0.513 0.627 0.539
Ge 0.593 0.095 0.764
O 0.666 0.860 0.051
O 0.188 0.522 0.995
O 0.168 0.483 0.119
O 0.334 0.359 0.815
O 0.686 0.827 0.176
O 0.766 0.415 0.910
O 0.266 0.272 0.925
O 0.143 0.735 0.095
O 0.829 0.317 0.017
O 0.643 0.610 0.078
O 0.353 0.236 0.092
O 0.859 0.433 0.739
O 0.668 0.522 0.385
O 0.184 0.182 0.328
O 0.166 0.143 0.453
O 0.325 0.029 0.151
O 0.688 0.486 0.509
O 0.749 0.078 0.246
O 0.249 0.932 0.258
O 0.142 0.395 0.428
O 0.822 0.978 0.351
O 0.642 0.271 0.411
O 0.350 0.897 0.426
O 0.852 0.104 0.074
O 0.658 0.189 0.714
O 0.708 0.941 0.743
O 0.161 0.813 0.789
O 0.328 0.689 0.485
O 0.691 0.163 0.839
O 0.764 0.738 0.578
O 0.264 0.596 0.593
O 0.208 0.064 0.763
O 0.831 0.648 0.687
O 0.187 0.846 0.665
O 0.359 0.569 0.761
O 0.850 0.766 0.408
Po has 4 or 5 O at 2.05–3.68 Å (uncounted ones from 2.65); Ge has 4 O at 1.72–1.77 Å.
Volume 18.42 Å³/atom. Energy +14.9 meV/atom.
By those neighbours, the Po polyhedra share corners and edges with one another and form sheets; the Ge polyhedra share corners with one another and form sheets. All the bonds between cations and anions together form a three-dimensional network.

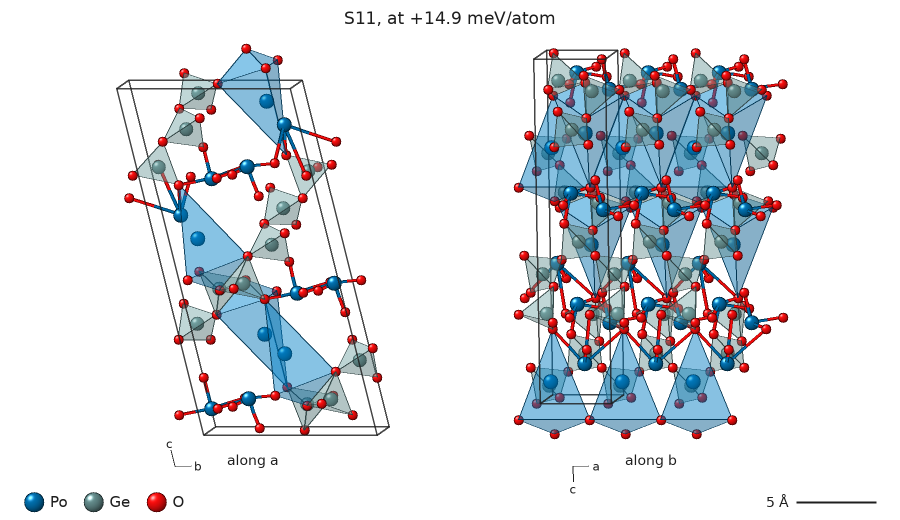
S11, at +14.9 meV/atom, seen along a (left) and along b (right), with its conventional cell outlined. Polyhedra are drawn round Po and Ge where four to nine neighbours enclose it.

S12, with 60 atoms in the cell that was calculated:
P1; a 4.752, b 8.800, c 24.907, α 87.6, β 85.1, γ 84.1
Po 0.086 0.461 0.661
Po 0.089 0.806 0.956
Po 0.637 0.328 0.598
Po 0.706 0.039 0.671
Po 0.803 0.365 0.957
Po 0.243 0.920 0.606
Po 0.372 0.282 0.167
Po 0.791 0.995 0.449
Po 0.932 0.153 0.104
Po 0.006 0.861 0.176
Po 0.490 0.535 0.454
Po 0.555 0.749 0.108
Ge 0.525 0.329 0.833
Ge 0.204 0.199 0.508
Ge 0.077 0.189 0.773
Ge 0.166 0.872 0.830
Ge 0.925 0.689 0.538
Ge 0.747 0.645 0.846
Ge 0.930 0.195 0.330
Ge 0.497 0.024 0.010
Ge 0.462 0.031 0.278
Ge 0.695 0.715 0.335
Ge 0.234 0.508 0.046
Ge 0.219 0.499 0.340
O 0.845 0.179 0.500
O 0.895 0.587 0.906
O 0.138 0.233 0.704
O 0.516 0.307 0.902
O 0.659 0.863 0.976
O 0.250 0.003 0.778
O 0.585 0.209 0.009
O 0.054 0.672 0.603
O 0.175 0.319 0.817
O 0.694 0.551 0.533
O 0.715 0.185 0.793
O 0.629 0.505 0.807
O 0.981 0.951 0.887
O 0.481 0.518 0.988
O 0.984 0.737 0.801
O 0.746 0.874 0.530
O 0.273 0.153 0.576
O 0.454 0.779 0.862
O 0.143 0.011 0.996
O 0.149 0.471 0.409
O 0.353 0.058 0.213
O 0.747 0.196 0.393
O 0.360 0.057 0.463
O 0.610 0.841 0.281
O 0.291 0.385 0.511
O 0.388 0.486 0.108
O 0.124 0.347 0.305
O 0.991 0.374 0.040
O 0.710 0.166 0.279
O 0.193 0.039 0.330
O 0.607 0.768 0.401
O 0.196 0.701 0.485
O 0.580 0.530 0.328
O 0.059 0.694 0.042
O 0.541 0.986 0.080
O 0.060 0.675 0.317
Po has 2 to 5 O at 2.04–3.34 Å (uncounted ones from 2.47); Ge has 4 O at 1.72–1.79 Å.
Volume 17.20 Å³/atom. Energy +15.1 meV/atom.
By those neighbours, the Po polyhedra share corners and edges with one another and form isolated groups and sheets; the Ge polyhedra share corners with one another and form isolated groups and sheets. All the bonds between cations and anions together form a three-dimensional network.

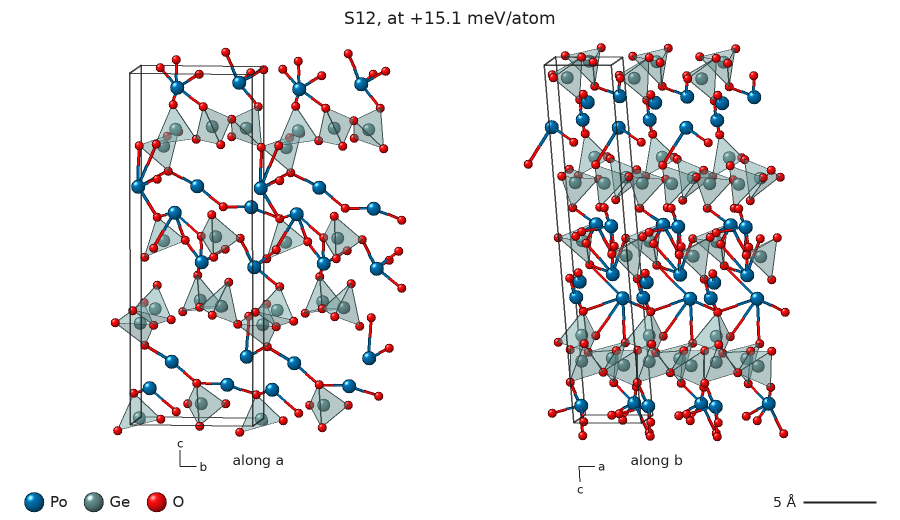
S12, at +15.1 meV/atom, seen along a (left) and along b (right), with its conventional cell outlined. Polyhedra are drawn round Ge.

S13, with 20 atoms in the cell that was calculated:
P1; a 4.511, b 9.154, c 9.281, α 102.0, β 90.1, γ 90.0
Po 0.479 0.899 0.088
Po 0.980 0.610 0.899
Po 0.848 0.282 0.097
Po 0.345 0.230 0.884
Ge 0.163 0.680 0.556
Ge 0.886 0.369 0.553
Ge 0.663 0.834 0.433
Ge 0.387 0.145 0.432
O 0.581 0.018 0.515
O 0.080 0.497 0.472
O 0.752 0.442 0.727
O 0.560 0.780 0.249
O 0.128 0.221 0.568
O 0.045 0.812 0.454
O 0.545 0.704 0.536
O 0.253 0.070 0.258
O 0.061 0.733 0.741
O 0.628 0.293 0.416
O 0.550 0.681 0.943
O 0.050 0.828 0.047
Po has 2 or 4 O at 2.05–3.24 Å (uncounted ones from 2.66); Ge has 4 O at 1.73–1.77 Å.
Volume 18.74 Å³/atom. Energy +15.5 meV/atom.
By those neighbours, the Po polyhedra share corners with one another and form chains; the Ge polyhedra share corners with one another and form sheets. All the bonds between cations and anions together form a three-dimensional network.

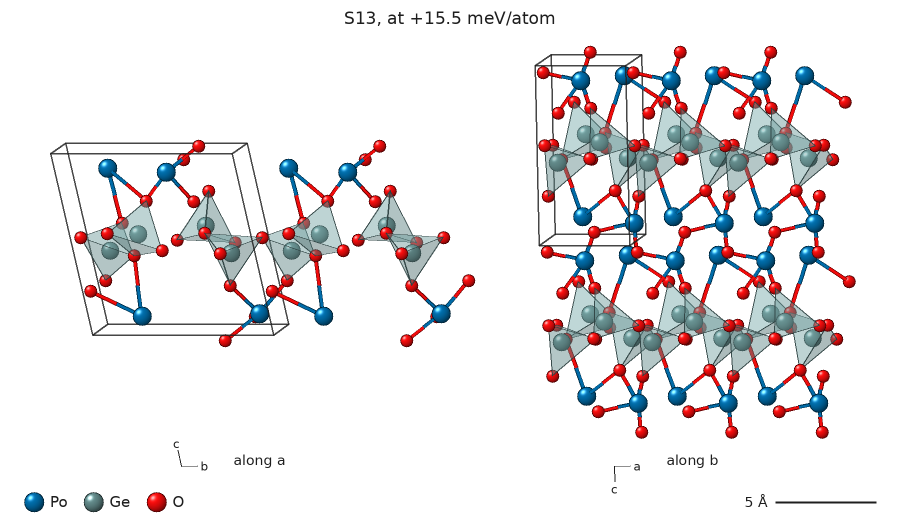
S13, at +15.5 meV/atom, seen along a (left) and along b (right), with its conventional cell outlined. Polyhedra are drawn round Ge.

S14, with 60 atoms in the cell that was calculated:
P1; a 4.535, b 11.212, c 22.456, α 101.7, β 90.0, γ 90.1
Po 0.446 0.590 0.263
Po 0.959 0.698 0.893
Po 0.123 0.193 0.053
Po 0.623 0.458 0.774
Po 0.460 0.959 0.935
Po 0.949 0.070 0.565
Po 0.121 0.568 0.720
Po 0.579 0.833 0.457
Po 0.448 0.325 0.609
Po 0.944 0.335 0.220
Po 0.078 0.829 0.373
Po 0.623 0.086 0.109
Ge 0.042 0.622 0.035
Ge 0.276 0.423 0.929
Ge 0.539 0.694 0.128
Ge 0.775 0.239 0.904
Ge 0.042 0.972 0.702
Ge 0.103 0.777 0.589
Ge 0.544 0.043 0.795
Ge 0.602 0.593 0.564
Ge 0.048 0.286 0.369
Ge 0.102 0.069 0.267
Ge 0.548 0.380 0.461
Ge 0.602 0.885 0.242
O 0.679 0.141 0.951
O 0.213 0.484 0.006
O 0.181 0.519 0.880
O 0.349 0.624 0.180
O 0.713 0.182 0.826
O 0.794 0.590 0.089
O 0.293 0.730 0.074
O 0.155 0.271 0.910
O 0.862 0.688 0.981
O 0.656 0.392 0.923
O 0.386 0.763 0.904
O 0.876 0.533 0.248
O 0.667 0.503 0.617
O 0.199 0.834 0.666
O 0.721 0.745 0.585
O 0.360 0.977 0.848
O 0.701 0.523 0.489
O 0.795 0.937 0.756
O 0.297 0.077 0.741
O 0.222 0.627 0.564
O 0.854 0.041 0.650
O 0.165 0.884 0.545
O 0.381 0.127 0.578
O 0.886 0.896 0.922
O 0.663 0.776 0.286
O 0.722 0.035 0.268
O 0.168 0.159 0.214
O 0.360 0.329 0.519
O 0.697 0.831 0.165
O 0.808 0.270 0.429
O 0.309 0.395 0.401
O 0.221 0.917 0.247
O 0.862 0.336 0.311
O 0.201 0.142 0.342
O 0.376 0.398 0.228
O 0.880 0.263 0.599
Po has 1 to 5 O at 2.04–3.73 Å (uncounted ones from 2.66); Ge has 4 O at 1.73–1.77 Å.
Volume 18.64 Å³/atom. Energy +15.9 meV/atom.
By those neighbours, the Po polyhedra share corners with one another and form chains; the Ge polyhedra share corners with one another and form sheets. All the bonds between cations and anions together form a three-dimensional network.

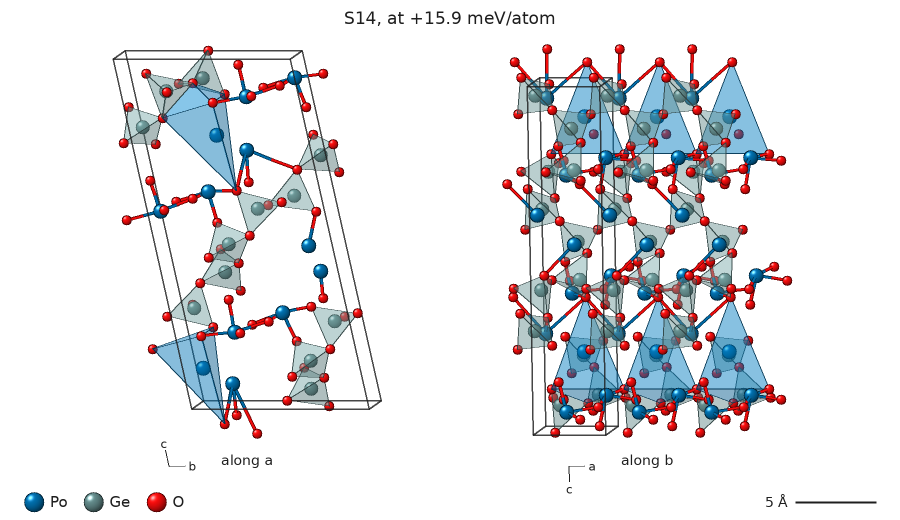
S14, at +15.9 meV/atom, seen along a (left) and along b (right), with its conventional cell outlined. Polyhedra are drawn round Po and Ge where four to nine neighbours enclose it.

S15, with 60 atoms in the cell that was calculated:
P1; a 4.783, b 8.790, c 24.829, α 88.1, β 84.7, γ 84.8
Po 0.068 0.465 0.663
Po 0.092 0.798 0.957
Po 0.623 0.331 0.600
Po 0.687 0.043 0.673
Po 0.781 0.374 0.959
Po 0.226 0.924 0.608
Po 0.366 0.278 0.168
Po 0.777 0.995 0.450
Po 0.934 0.149 0.105
Po 0.005 0.862 0.176
Po 0.476 0.537 0.455
Po 0.556 0.747 0.109
Ge 0.530 0.333 0.833
Ge 0.193 0.199 0.510
Ge 0.071 0.186 0.774
Ge 0.260 0.861 0.824
Ge 0.913 0.691 0.540
Ge 0.814 0.643 0.840
Ge 0.919 0.195 0.331
Ge 0.503 0.021 0.009
Ge 0.452 0.030 0.279
Ge 0.687 0.716 0.336
Ge 0.210 0.509 0.049
Ge 0.206 0.501 0.341
O 0.836 0.179 0.502
O 0.863 0.601 0.908
O 0.107 0.236 0.705
O 0.492 0.325 0.903
O 0.670 0.876 0.967
O 0.228 0.998 0.772
O 0.574 0.210 0.008
O 0.037 0.675 0.605
O 0.189 0.320 0.816
O 0.684 0.551 0.534
O 0.719 0.178 0.800
O 0.672 0.500 0.806
O 0.098 0.935 0.884
O 0.465 0.525 0.992
O 0.139 0.687 0.807
O 0.734 0.874 0.531
O 0.261 0.156 0.578
O 0.619 0.818 0.829
O 0.150 0.001 0.998
O 0.135 0.475 0.411
O 0.348 0.054 0.213
O 0.736 0.195 0.394
O 0.350 0.057 0.465
O 0.602 0.841 0.282
O 0.280 0.386 0.512
O 0.363 0.487 0.111
O 0.112 0.347 0.306
O 0.974 0.373 0.042
O 0.699 0.166 0.280
O 0.179 0.039 0.331
O 0.598 0.770 0.402
O 0.189 0.703 0.487
O 0.566 0.532 0.328
O 0.027 0.692 0.044
O 0.565 0.978 0.078
O 0.049 0.676 0.318
Po has 2 to 5 O at 2.04–3.43 Å (uncounted ones from 2.48); Ge has 4 O at 1.72–1.79 Å.
Volume 17.25 Å³/atom. Energy +16.6 meV/atom.
By those neighbours, the Po polyhedra share corners and edges with one another and form isolated groups and sheets; the Ge polyhedra share corners with one another and form isolated groups and sheets. All the bonds between cations and anions together form a three-dimensional network.

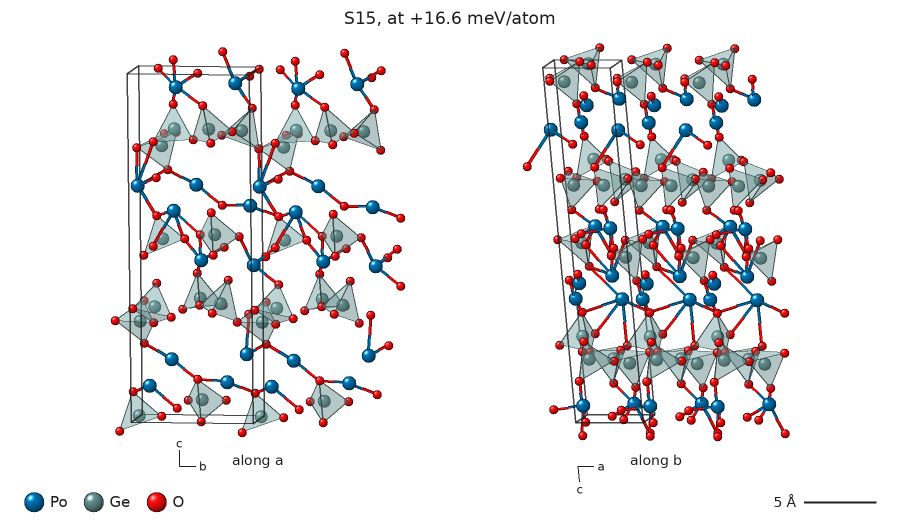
S15, at +16.6 meV/atom, seen along a (left) and along b (right), with its conventional cell outlined. Polyhedra are drawn round Ge.

S16, with 60 atoms in the cell that was calculated:
P1; a 4.848, b 9.040, c 23.796, α 81.3, β 84.8, γ 82.9
Po 0.749 0.728 0.196
Po 0.308 0.634 0.131
Po 0.735 0.440 0.333
Po 0.819 0.513 0.488
Po 0.270 0.338 0.198
Po 0.829 0.246 0.133
Po 0.738 0.689 0.695
Po 0.279 0.587 0.632
Po 0.732 0.460 0.842
Po 0.839 0.536 0.996
Po 0.325 0.045 0.659
Po 0.759 0.275 0.648
Ge 0.172 0.714 0.355
Ge 0.704 0.959 0.047
Ge 0.245 0.802 0.477
Ge 0.320 0.147 0.343
Ge 0.381 0.243 0.463
Ge 0.874 0.014 0.282
Ge 0.178 0.737 0.864
Ge 0.694 0.949 0.534
Ge 0.256 0.829 0.985
Ge 0.322 0.171 0.856
Ge 0.404 0.258 0.977
Ge 0.877 0.039 0.797
O 0.589 0.817 0.494
O 0.012 0.826 0.298
O 0.948 0.068 0.211
O 0.225 0.836 0.403
O 0.062 0.956 0.025
O 0.966 0.575 0.386
O 0.206 0.640 0.009
O 0.636 0.903 0.119
O 0.482 0.639 0.321
O 0.571 0.389 0.432
O 0.369 0.336 0.318
O 0.837 0.501 0.245
O 0.356 0.114 0.416
O 0.089 0.334 0.008
O 0.974 0.136 0.328
O 0.560 0.148 0.035
O 0.736 0.472 0.084
O 0.513 0.020 0.302
O 0.602 0.839 0.002
O 0.017 0.851 0.807
O 0.956 0.113 0.727
O 0.228 0.863 0.911
O 0.052 0.939 0.513
O 0.977 0.598 0.897
O 0.187 0.615 0.502
O 0.641 0.906 0.607
O 0.491 0.664 0.831
O 0.607 0.398 0.945
O 0.361 0.361 0.833
O 0.825 0.497 0.755
O 0.369 0.132 0.929
O 0.060 0.310 0.495
O 0.972 0.154 0.845
O 0.549 0.135 0.520
O 0.699 0.453 0.574
O 0.515 0.048 0.813
Po has 1 to 5 O at 2.04–3.15 Å (uncounted ones from 2.45); Ge has 4 O at 1.71–1.79 Å.
Volume 17.00 Å³/atom. Energy +16.8 meV/atom.
By those neighbours, the Po polyhedra share corners with one another and form chains; the Ge polyhedra share corners with one another and form chains. All the bonds between cations and anions together form a three-dimensional network.

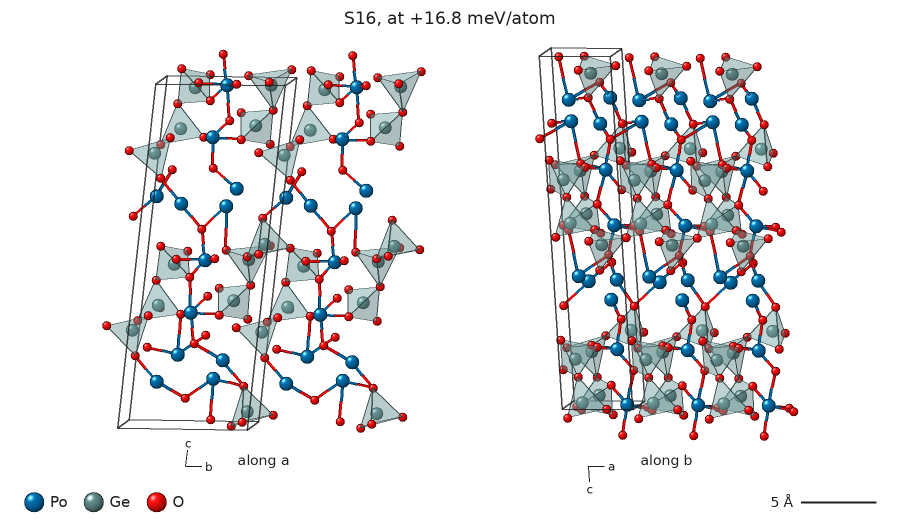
S16, at +16.8 meV/atom, seen along a (left) and along b (right), with its conventional cell outlined. Polyhedra are drawn round Ge.

S17, with 60 atoms in the cell that was calculated:
P1; a 4.757, b 8.847, c 25.049, α 87.4, β 85.7, γ 84.9
Po 0.077 0.464 0.663
Po 0.118 0.792 0.955
Po 0.626 0.334 0.599
Po 0.698 0.047 0.673
Po 0.806 0.368 0.957
Po 0.235 0.930 0.608
Po 0.421 0.266 0.163
Po 0.770 0.997 0.451
Po 0.979 0.139 0.100
Po 0.051 0.851 0.173
Po 0.452 0.556 0.460
Po 0.596 0.737 0.107
Ge 0.548 0.330 0.832
Ge 0.190 0.208 0.508
Ge 0.085 0.184 0.773
Ge 0.269 0.859 0.824
Ge 0.891 0.702 0.545
Ge 0.825 0.641 0.840
Ge 0.978 0.186 0.328
Ge 0.534 0.012 0.007
Ge 0.525 0.028 0.273
Ge 0.527 0.736 0.341
Ge 0.242 0.500 0.047
Ge 0.061 0.517 0.349
O 0.833 0.186 0.499
O 0.884 0.595 0.908
O 0.121 0.235 0.705
O 0.521 0.314 0.902
O 0.693 0.867 0.966
O 0.237 0.997 0.772
O 0.606 0.200 0.006
O 0.031 0.680 0.609
O 0.202 0.317 0.815
O 0.659 0.563 0.539
O 0.730 0.179 0.797
O 0.681 0.500 0.807
O 0.111 0.931 0.884
O 0.487 0.514 0.990
O 0.147 0.686 0.807
O 0.713 0.884 0.536
O 0.264 0.157 0.576
O 0.629 0.815 0.831
O 0.177 0.992 0.996
O 0.116 0.486 0.417
O 0.425 0.040 0.208
O 0.778 0.172 0.388
O 0.348 0.075 0.462
O 0.679 0.845 0.289
O 0.274 0.393 0.514
O 0.405 0.477 0.108
O 0.152 0.352 0.314
O 0.002 0.366 0.041
O 0.767 0.167 0.274
O 0.250 0.038 0.324
O 0.537 0.792 0.407
O 0.157 0.714 0.492
O 0.196 0.686 0.324
O 0.062 0.683 0.042
O 0.601 0.968 0.075
O 0.695 0.549 0.343
Po has 2 to 5 O at 2.04–3.41 Å (uncounted ones from 2.47); Ge has 4 O at 1.72–1.79 Å.
Volume 17.44 Å³/atom. Energy +17.2 meV/atom.
By those neighbours, the Po polyhedra share corners and edges with one another and form isolated groups and sheets; the Ge polyhedra share corners with one another and form isolated groups and sheets. All the bonds between cations and anions together form a three-dimensional network.

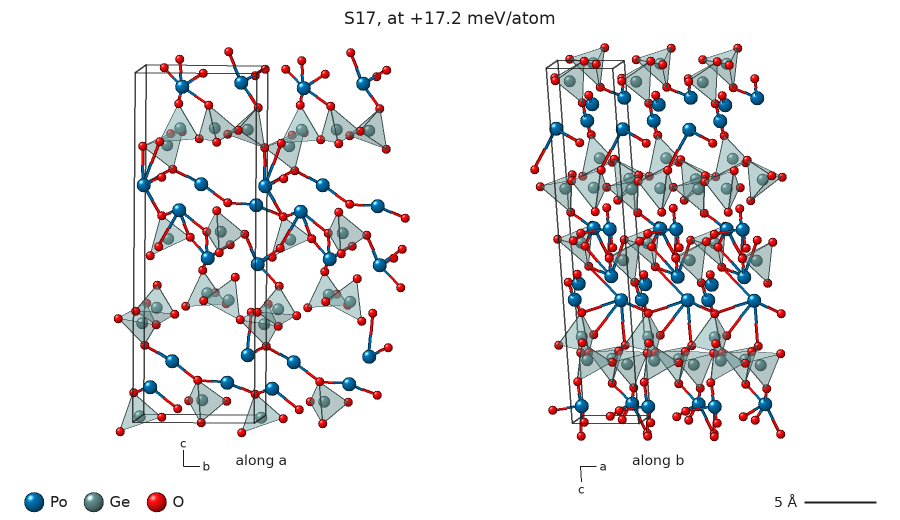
S17, at +17.2 meV/atom, seen along a (left) and along b (right), with its conventional cell outlined. Polyhedra are drawn round Ge.

S18, with 60 atoms in the cell that was calculated:
P1; a 4.566, b 10.808, c 23.461, α 77.7, β 89.7, γ 90.0
Po 0.297 0.594 0.740
Po 0.913 0.230 0.122
Po 0.147 0.692 0.887
Po 0.552 0.361 0.243
Po 0.417 0.995 0.084
Po 0.904 0.539 0.432
Po 0.050 0.182 0.271
Po 0.302 0.668 0.601
Po 0.407 0.297 0.398
Po 0.764 0.887 0.759
Po 0.817 0.494 0.596
Po 0.636 0.857 0.905
Ge 0.006 0.392 0.976
Ge 0.262 0.535 0.067
Ge 0.496 0.396 0.886
Ge 0.760 0.696 0.094
Ge 0.019 0.744 0.298
Ge 0.268 0.837 0.405
Ge 0.518 0.765 0.209
Ge 0.766 0.995 0.433
Ge 0.989 0.083 0.624
Ge 0.215 0.161 0.735
Ge 0.501 0.100 0.535
Ge 0.714 0.307 0.776
O 0.663 0.845 0.058
O 0.181 0.524 0.994
O 0.161 0.404 0.118
O 0.329 0.524 0.840
O 0.685 0.662 0.170
O 0.766 0.470 0.921
O 0.260 0.313 0.940
O 0.138 0.679 0.083
O 0.825 0.290 0.031
O 0.639 0.567 0.065
O 0.334 0.166 0.116
O 0.637 0.715 0.729
O 0.660 0.132 0.386
O 0.197 0.853 0.330
O 0.167 0.695 0.450
O 0.321 0.887 0.164
O 0.689 0.986 0.507
O 0.771 0.833 0.249
O 0.269 0.673 0.257
O 0.146 0.973 0.428
O 0.836 0.624 0.346
O 0.648 0.856 0.411
O 0.322 0.476 0.423
O 0.833 0.045 0.101
O 0.637 0.460 0.739
O 0.143 0.193 0.661
O 0.140 0.006 0.770
O 0.320 0.215 0.485
O 0.641 0.282 0.851
O 0.744 0.175 0.575
O 0.252 0.015 0.586
O 0.094 0.288 0.767
O 0.814 0.955 0.669
O 0.595 0.179 0.746
O 0.101 0.752 0.793
O 0.824 0.359 0.407
Po has 0 to 4 O at 2.01–3.59 Å (uncounted ones from 2.47); Ge has 4 O at 1.70–1.79 Å.
Volume 18.85 Å³/atom. Energy +17.4 meV/atom.
By those neighbours, the Po polyhedra share corners with one another and form isolated groups and chains; the Ge polyhedra share corners with one another and form sheets. All the bonds between cations and anions together form isolated groups and a three-dimensional network.

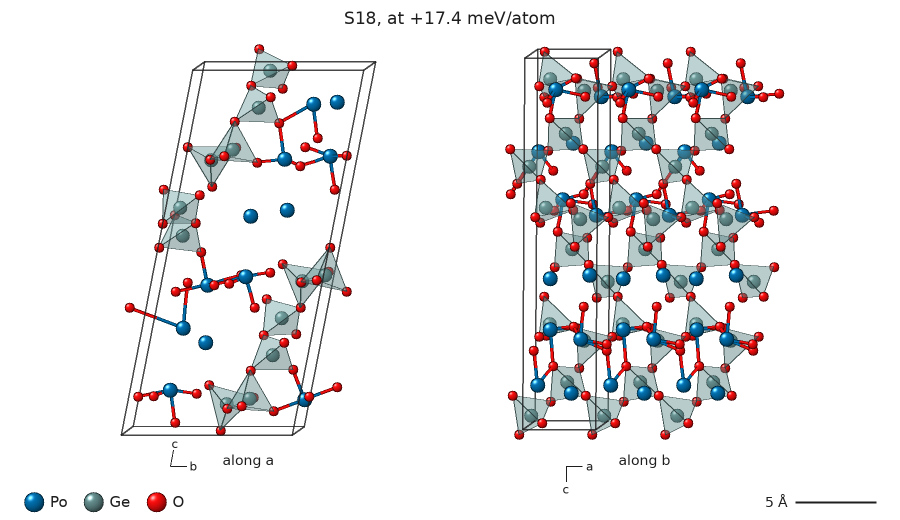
S18, at +17.4 meV/atom, seen along a (left) and along b (right), with its conventional cell outlined. Polyhedra are drawn round Ge.

S19, with 60 atoms in the cell that was calculated:
P1; a 9.630, b 9.790, c 11.908, α 95.0, β 94.8, γ 112.4
Po 0.711 0.730 0.599
Po 0.591 0.496 0.746
Po 0.437 0.590 0.325
Po 0.532 0.692 0.018
Po 0.304 0.273 0.612
Po 0.064 0.400 0.670
Po 0.701 0.219 0.629
Po 0.610 0.924 0.753
Po 0.455 0.081 0.325
Po 0.533 0.171 0.018
Po 0.324 0.798 0.610
Po 0.240 0.011 0.747
Ge 0.708 0.448 0.280
Ge 0.941 0.812 0.904
Ge 0.813 0.530 0.037
Ge 0.158 0.227 0.301
Ge 0.271 0.319 0.066
Ge 0.015 0.439 0.388
Ge 0.735 0.937 0.281
Ge 0.969 0.329 0.940
Ge 0.834 0.030 0.048
Ge 0.152 0.739 0.289
Ge 0.243 0.827 0.052
Ge 0.026 0.939 0.433
O 0.819 0.702 0.996
O 0.829 0.423 0.388
O 0.122 0.514 0.519
O 0.826 0.548 0.185
O 0.964 0.504 0.982
O 0.593 0.769 0.219
O 0.637 0.399 0.974
O 0.884 0.750 0.764
O 0.635 0.558 0.358
O 0.409 0.484 0.134
O 0.332 0.364 0.363
O 0.498 0.682 0.499
O 0.149 0.207 0.153
O 0.341 0.209 0.983
O 0.124 0.549 0.290
O 0.158 0.354 0.959
O 0.527 0.673 0.838
O 0.004 0.258 0.348
O 0.852 0.213 0.032
O 0.836 0.916 0.403
O 0.074 0.992 0.576
O 0.872 0.001 0.187
O 0.938 0.989 0.947
O 0.571 0.278 0.215
O 0.637 0.926 0.010
O 0.907 0.268 0.798
O 0.661 0.068 0.324
O 0.382 0.997 0.114
O 0.346 0.843 0.333
O 0.510 0.158 0.496
O 0.111 0.766 0.149
O 0.322 0.701 0.008
O 0.155 0.061 0.351
O 0.134 0.839 0.930
O 0.455 0.057 0.851
O 0.035 0.767 0.385
Po has 1 to 5 O at 2.04–3.18 Å (uncounted ones from 2.52); Ge has 4 O at 1.70–1.79 Å.
Volume 17.09 Å³/atom. Energy +18.4 meV/atom.
By those neighbours, the Po polyhedra share corners and edges with one another and form a three-dimensional network; the Ge polyhedra share corners with one another and form chains. All the bonds between cations and anions together form a three-dimensional network.

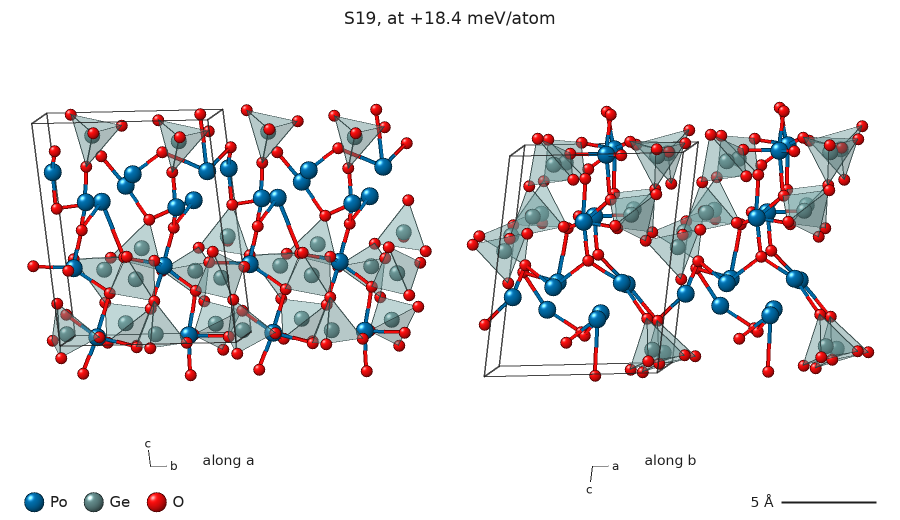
S19, at +18.4 meV/atom, seen along a (left) and along b (right), with its conventional cell outlined. Polyhedra are drawn round Ge.

S20, with 60 atoms in the cell that was calculated:
P1; a 4.627, b 11.481, c 18.808, α 94.5, β 95.2, γ 93.0
Po 0.080 0.615 0.366
Po 0.567 0.747 0.305
Po 0.910 0.331 0.240
Po 0.087 0.003 0.249
Po 0.436 0.592 0.174
Po 0.933 0.725 0.114
Po 0.602 0.613 0.867
Po 0.090 0.749 0.808
Po 0.474 0.332 0.738
Po 0.619 0.003 0.748
Po 0.986 0.590 0.678
Po 0.473 0.722 0.617
Ge 0.455 0.283 0.373
Ge 0.230 0.909 0.463
Ge 0.723 0.041 0.395
Ge 0.346 0.296 0.093
Ge 0.557 0.043 0.116
Ge 0.835 0.425 0.023
Ge 0.010 0.293 0.872
Ge 0.574 0.904 0.967
Ge 0.257 0.046 0.893
Ge 0.958 0.298 0.593
Ge 0.081 0.041 0.614
Ge 0.451 0.429 0.522
O 0.098 0.019 0.410
O 0.304 0.378 0.436
O 0.956 0.569 0.039
O 0.635 0.182 0.424
O 0.597 0.928 0.445
O 0.171 0.223 0.311
O 0.650 0.012 0.303
O 0.095 0.767 0.445
O 0.691 0.372 0.330
O 0.843 0.105 0.179
O 0.439 0.330 0.185
O 0.042 0.506 0.257
O 0.409 0.152 0.066
O 0.308 0.958 0.157
O 0.971 0.322 0.083
O 0.189 0.934 0.951
O 0.928 0.833 0.223
O 0.465 0.402 0.038
O 0.643 0.012 0.904
O 0.852 0.388 0.932
O 0.414 0.577 0.532
O 0.178 0.188 0.922
O 0.709 0.947 0.055
O 0.726 0.231 0.809
O 0.170 0.014 0.801
O 0.637 0.759 0.953
O 0.251 0.380 0.830
O 0.366 0.104 0.676
O 0.902 0.327 0.683
O 0.609 0.506 0.759
O 0.918 0.149 0.566
O 0.837 0.955 0.656
O 0.819 0.395 0.533
O 0.228 0.941 0.555
O 0.478 0.830 0.727
O 0.331 0.345 0.591
Po has 2 to 4 O at 2.05–3.21 Å (uncounted ones from 2.65); Ge has 4 O at 1.71–1.85 Å.
Volume 16.50 Å³/atom. Energy +18.7 meV/atom.
By those neighbours, the Po polyhedra share corners and edges with one another and form isolated groups and chains; the Ge polyhedra share corners and edges with one another and form chains. All the bonds between cations and anions together form a three-dimensional network.

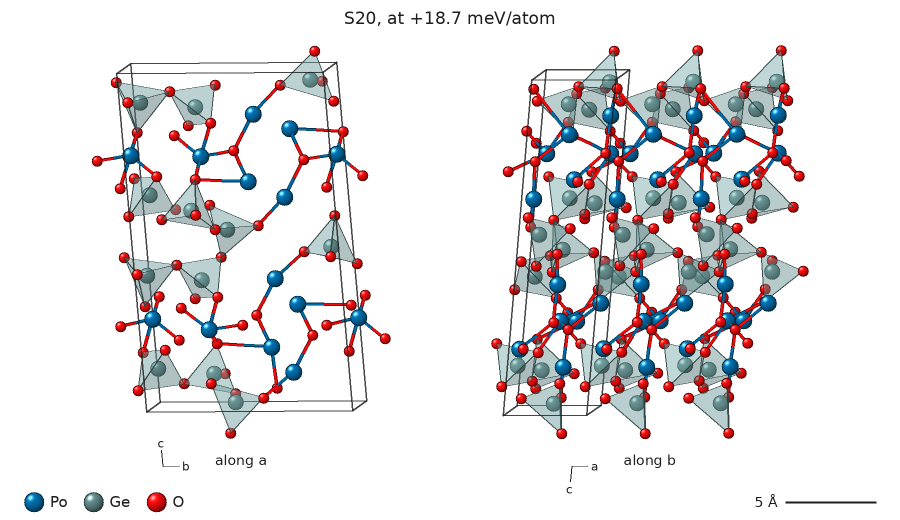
S20, at +18.7 meV/atom, seen along a (left) and along b (right), with its conventional cell outlined. Polyhedra are drawn round Ge.

S21, with 60 atoms in the cell that was calculated:
P1; a 4.901, b 11.545, c 17.654, α 87.0, β 89.6, γ 85.5
Po 0.949 0.632 0.618
Po 0.457 0.747 0.697
Po 0.061 0.347 0.763
Po 0.544 0.589 0.828
Po 0.047 0.707 0.902
Po 0.446 0.574 0.131
Po 0.922 0.709 0.182
Po 0.533 0.314 0.278
Po 0.054 0.303 0.453
Po 0.371 0.995 0.241
Po 0.027 0.592 0.331
Po 0.505 0.737 0.386
Ge 0.581 0.299 0.634
Ge 0.868 0.922 0.529
Ge 0.325 0.045 0.606
Ge 0.568 0.299 0.914
Ge 0.025 0.981 0.779
Ge 0.504 0.041 0.875
Ge 0.048 0.419 0.991
Ge 0.039 0.266 0.140
Ge 0.427 0.880 0.024
Ge 0.906 0.006 0.096
Ge 0.855 0.057 0.375
Ge 0.552 0.484 0.491
O 0.097 0.033 0.532
O 0.721 0.379 0.557
O 0.061 0.567 0.993
O 0.430 0.184 0.593
O 0.604 0.941 0.597
O 0.866 0.247 0.687
O 0.145 0.006 0.687
O 0.029 0.786 0.546
O 0.329 0.393 0.670
O 0.168 0.075 0.842
O 0.660 0.332 0.822
O 0.903 0.509 0.735
O 0.594 0.148 0.935
O 0.676 0.026 0.788
O 0.710 0.378 0.983
O 0.537 0.909 0.929
O 0.082 0.833 0.797
O 0.217 0.353 0.914
O 0.558 0.978 0.086
O 0.200 0.361 0.076
O 0.629 0.623 0.509
O 0.955 0.153 0.084
O 0.074 0.925 0.025
O 0.287 0.215 0.208
O 0.982 0.953 0.188
O 0.505 0.735 0.046
O 0.758 0.346 0.174
O 0.771 0.181 0.425
O 0.152 0.315 0.341
O 0.380 0.482 0.244
O 0.189 0.010 0.347
O 0.673 0.095 0.292
O 0.205 0.476 0.477
O 0.748 0.939 0.434
O 0.498 0.823 0.273
O 0.726 0.419 0.413
Po has 2 to 4 O at 2.01–3.15 Å (uncounted ones from 2.57); Ge has 4 O at 1.71–1.79 Å.
Volume 16.57 Å³/atom. Energy +19.0 meV/atom.

S22, with 60 atoms in the cell that was calculated:
P1; a 4.564, b 10.813, c 23.381, α 102.3, β 90.2, γ 90.3
Po 0.705 0.420 0.742
Po 0.081 0.773 0.124
Po 0.870 0.308 0.887
Po 0.421 0.631 0.240
Po 0.579 0.004 0.084
Po 0.072 0.453 0.436
Po 0.925 0.808 0.273
Po 0.796 0.482 0.612
Po 0.573 0.685 0.397
Po 0.245 0.121 0.755
Po 0.296 0.319 0.560
Po 0.375 0.143 0.901
Ge 0.994 0.609 0.978
Ge 0.740 0.465 0.070
Ge 0.504 0.609 0.888
Ge 0.240 0.304 0.096
Ge 0.974 0.249 0.299
Ge 0.722 0.150 0.406
Ge 0.479 0.231 0.210
Ge 0.223 0.988 0.431
Ge 0.010 0.913 0.623
Ge 0.786 0.849 0.739
Ge 0.496 0.887 0.534
Ge 0.283 0.702 0.779
O 0.338 0.156 0.058
O 0.821 0.477 0.996
O 0.843 0.596 0.121
O 0.667 0.483 0.840
O 0.312 0.335 0.172
O 0.233 0.533 0.922
O 0.741 0.690 0.942
O 0.862 0.322 0.085
O 0.175 0.710 0.033
O 0.362 0.434 0.068
O 0.657 0.833 0.116
O 0.394 0.286 0.720
O 0.330 0.852 0.383
O 0.793 0.138 0.331
O 0.823 0.288 0.453
O 0.673 0.110 0.165
O 0.302 0.998 0.505
O 0.225 0.164 0.250
O 0.728 0.322 0.259
O 0.843 0.010 0.426
O 0.155 0.365 0.351
O 0.342 0.129 0.411
O 0.648 0.507 0.424
O 0.160 0.956 0.102
O 0.350 0.549 0.740
O 0.854 0.810 0.664
O 0.866 0.006 0.770
O 0.665 0.769 0.484
O 0.359 0.724 0.854
O 0.254 0.817 0.577
O 0.749 0.975 0.583
O 0.902 0.723 0.771
O 0.185 0.045 0.666
O 0.405 0.832 0.750
O 0.926 0.262 0.791
O 0.150 0.629 0.408
Po has 0 to 5 O at 2.00–3.87 Å (uncounted ones from 2.48); Ge has 4 O at 1.70–1.79 Å.
Volume 18.79 Å³/atom. Energy +19.4 meV/atom.

S23, with 60 atoms in the cell that was calculated:
P1; a 4.815, b 11.475, c 18.106, α 89.0, β 89.6, γ 85.7
Po 0.035 0.352 0.631
Po 0.701 0.917 0.647
Po 0.546 0.244 0.712
Po 0.903 0.644 0.754
Po 0.463 0.415 0.831
Po 0.961 0.304 0.913
Po 0.532 0.417 0.121
Po 0.052 0.280 0.181
Po 0.427 0.675 0.257
Po 0.614 0.002 0.257
Po 0.974 0.405 0.318
Po 0.491 0.265 0.378
Ge 0.388 0.681 0.616
Ge 0.165 0.068 0.550
Ge 0.412 0.705 0.902
Ge 0.054 0.045 0.793
Ge 0.569 0.967 0.885
Ge 0.919 0.585 0.984
Ge 0.911 0.737 0.124
Ge 0.582 0.124 0.033
Ge 0.103 0.992 0.107
Ge 0.938 0.684 0.404
Ge 0.115 0.945 0.394
Ge 0.450 0.539 0.472
O 0.966 0.947 0.564
O 0.270 0.584 0.552
O 0.911 0.438 0.003
O 0.523 0.801 0.572
O 0.464 0.063 0.607
O 0.092 0.737 0.668
O 0.965 0.039 0.701
O 0.014 0.209 0.556
O 0.622 0.596 0.671
O 0.917 0.945 0.857
O 0.305 0.690 0.812
O 0.075 0.482 0.738
O 0.454 0.846 0.932
O 0.412 0.001 0.799
O 0.261 0.624 0.972
O 0.507 0.089 0.941
O 0.974 0.191 0.812
O 0.756 0.633 0.901
O 0.458 0.022 0.097
O 0.748 0.657 0.058
O 0.470 0.389 0.470
O 0.033 0.856 0.074
O 0.944 0.102 0.049
O 0.645 0.786 0.186
O 0.041 0.009 0.201
O 0.472 0.269 0.041
O 0.176 0.644 0.161
O 0.976 0.823 0.436
O 0.834 0.677 0.313
O 0.580 0.510 0.230
O 0.852 0.034 0.348
O 0.375 0.895 0.332
O 0.779 0.596 0.469
O 0.254 0.042 0.456
O 0.485 0.175 0.267
O 0.275 0.608 0.395
Po has 1 to 4 O at 2.00–3.28 Å (uncounted ones from 2.71); Ge has 4 O at 1.71–1.80 Å.
Volume 16.63 Å³/atom. Energy +19.5 meV/atom.

The lowest state's formation energy from the elements is -1.391 eV per atom. It lies at +101.6 meV/atom against the lowest mixture of the competing phases that were tried. At 0 K in this potential, PoGeO3 is unstable against decomposition into GeO2, Po and PoO2. In this potential, at 100, 200, 300, 450, 600, 750 and 900 K PoGeO3 is unstable, and would split into GeO2, Po and PoO2.
